# Thermoelectric transport: Ca9Ge4Kr5O27, polymorph S36

The bands are VASP's, in r²SCAN, with a Hubbard U where the polymorph has one.

The nominal charges in Ca9Ge4Kr5O27 are Ca +2, Ge +4, Kr +4 and O -2.

## Thermoelectric transport in Ca9Ge4Kr5O27 (S36)

The values are those of state S36, which stands for the polymorph. The bands, and any rates of scattering, are those of the calculation of the carriers.

### From the bands alone

The Seebeck coefficient S is the mean entropy that a carrier takes with it, over its charge. It depends on how the time between collisions changes with energy, and not on its size, so with few carriers, all of one kind, the bands nearly settle it. Rigid bands are filled to each doping. Two simple models show how much it hangs on the scattering: one time for all carriers, and a rate in proportion to the density of states, as sound waves give. σ/τ is the conductivity for each second of that one time. A mean S is tr(σS)/tr σ, in which each direction counts by its conductivity, so off-diagonal terms can put it outside the three entries shown. The second model's rate can turn the sign of S, which is that model's doing and no prediction. Where heat excites about as many carriers as the doping gives, electrons and holes cancel in S, which then hangs on the gap and on the ratio of their times.

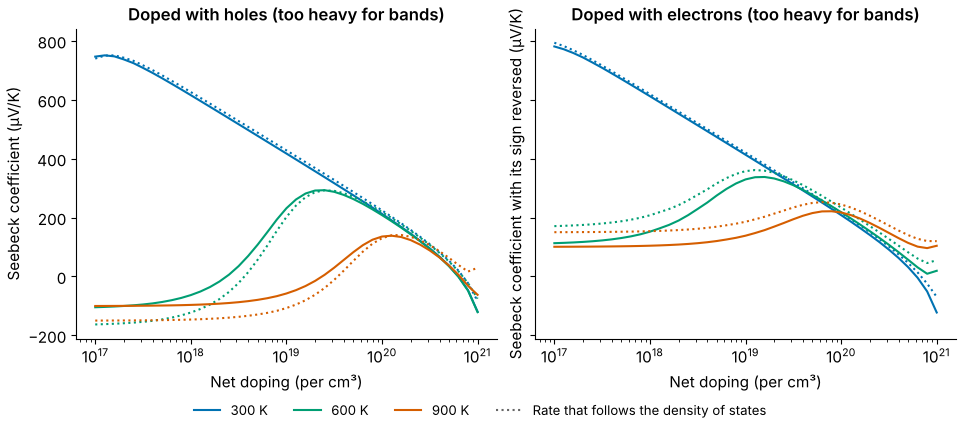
The Seebeck coefficient of Ca9Ge4Kr5O27 (S36) from its bands alone, for grains side by side. Solid lines give every carrier the same time between collisions, and dotted ones a rate of scattering in proportion to the density of states. Where the carriers are too heavy for bands, the values are only formal.

With holes, which are too heavy for band transport, so that these are formal values, BoltzTraP2's sums give the following, with S in μV/K:

| T (K) | Net doping per cm³ | Fermi level into the band (eV) | S xx | S yy | S zz | Mean S | Mean S in the second model | σ/τ (S/(m s)) |
| --- | --- | --- | --- | --- | --- | --- | --- | --- |
| 300 | 10¹⁷ | −0.233 | +587 | +812 | +671 | +747 | +740 | 1.03×10¹³ |
| 300 | 3×10¹⁷ | −0.205 | +690 | +720 | +694 | +712 | +721 | 2.93×10¹³ |
| 300 | 10¹⁸ | −0.174 | +613 | +617 | +606 | +616 | +626 | 9.72×10¹³ |
| 300 | 3×10¹⁸ | −0.145 | +520 | +522 | +512 | +522 | +532 | 2.91×10¹⁴ |
| 300 | 10¹⁹ | −0.114 | +416 | +418 | +408 | +418 | +428 | 9.64×10¹⁴ |
| 300 | 3×10¹⁹ | −0.085 | +320 | +322 | +312 | +321 | +333 | 2.85×10¹⁵ |
| 300 | 10²⁰ | −0.052 | +212 | +213 | +204 | +213 | +224 | 8.99×10¹⁵ |
| 300 | 3×10²⁰ | −0.019 | +101 | +102 | +93 | +102 | +116 | 2.25×10¹⁶ |
| 300 | 10²¹ | +0.049 | −120 | −119 | −126 | −120 | −84 | 2.00×10¹⁶ |
| 600 | 10¹⁷ | −0.282 | −340 | +402 | −239 | −104 | −163 | 5.40×10¹⁴ |
| 600 | 3×10¹⁷ | −0.281 | −336 | +404 | −233 | −96 | −155 | 5.37×10¹⁴ |
| 600 | 10¹⁸ | −0.276 | −320 | +409 | −208 | −63 | −122 | 5.33×10¹⁴ |
| 600 | 3×10¹⁸ | −0.264 | −264 | +414 | −130 | +28 | −29 | 5.34×10¹⁴ |
| 600 | 10¹⁹ | −0.230 | −23 | +391 | +115 | +232 | +202 | 6.94×10¹⁴ |
| 600 | 3×10¹⁹ | −0.179 | +221 | +317 | +260 | +290 | +292 | 1.54×10¹⁵ |
| 600 | 10²⁰ | −0.115 | +201 | +211 | +201 | +208 | +219 | 4.63×10¹⁵ |
| 600 | 3×10²⁰ | −0.048 | +99 | +100 | +95 | +100 | +113 | 1.15×10¹⁶ |
| 600 | 10²¹ | +0.086 | −120 | −122 | −125 | −121 | −75 | 9.96×10¹⁵ |
| 900 | 10¹⁷ | −0.281 | −226 | +129 | −164 | −100 | −150 | 2.44×10¹⁵ |
| 900 | 3×10¹⁷ | −0.281 | −226 | +130 | −163 | −99 | −149 | 2.44×10¹⁵ |
| 900 | 10¹⁸ | −0.280 | −225 | +132 | −161 | −97 | −146 | 2.43×10¹⁵ |
| 900 | 3×10¹⁸ | −0.277 | −222 | +140 | −155 | −88 | −138 | 2.41×10¹⁵ |
| 900 | 10¹⁹ | −0.267 | −208 | +162 | −133 | −58 | −107 | 2.37×10¹⁵ |
| 900 | 3×10¹⁹ | −0.240 | −153 | +198 | −61 | +24 | −18 | 2.43×10¹⁵ |
| 900 | 10²⁰ | −0.172 | +29 | +188 | +89 | +136 | +130 | 3.69×10¹⁵ |
| 900 | 3×10²⁰ | −0.077 | +83 | +97 | +80 | +93 | +110 | 7.88×10¹⁵ |
| 900 | 10²¹ | +0.122 | +60 | −116 | −109 | −62 | +30 | 7.13×10¹⁵ |

With four different tenths of the k-points left out of the fit, the mean S at 300 K and 10¹⁹ holes per cm³ is +417.6, +417.6, +417.6 and +417.5.

With electrons, which are too heavy for band transport, so that these are formal values, BoltzTraP2's sums give the following, with S in μV/K:

| T (K) | Net doping per cm³ | Fermi level into the band (eV) | S xx | S yy | S zz | Mean S | Mean S in the second model | σ/τ (S/(m s)) |
| --- | --- | --- | --- | --- | --- | --- | --- | --- |
| 300 | 10¹⁷ | −0.230 | −802 | −128 | −779 | −781 | −794 | 1.55×10¹³ |
| 300 | 3×10¹⁷ | −0.202 | −715 | −615 | −697 | −713 | −721 | 4.52×10¹³ |
| 300 | 10¹⁸ | −0.171 | −612 | −613 | −595 | −612 | −619 | 1.50×10¹⁴ |
| 300 | 3×10¹⁸ | −0.143 | −518 | −528 | −500 | −518 | −525 | 4.49×10¹⁴ |
| 300 | 10¹⁹ | −0.111 | −413 | −425 | −396 | −414 | −421 | 1.49×10¹⁵ |
| 300 | 3×10¹⁹ | −0.082 | −317 | −330 | −300 | −317 | −325 | 4.39×10¹⁵ |
| 300 | 10²⁰ | −0.050 | −208 | −222 | −191 | −209 | −217 | 1.38×10¹⁶ |
| 300 | 3×10²⁰ | −0.015 | −97 | −114 | −80 | −97 | −108 | 3.42×10¹⁶ |
| 300 | 10²¹ | +0.053 | +126 | +2 | +139 | +122 | +69 | 2.84×10¹⁶ |
| 600 | 10¹⁷ | −0.279 | −343 | +401 | −245 | −113 | −171 | 5.44×10¹⁴ |
| 600 | 3×10¹⁷ | −0.278 | −347 | +398 | −251 | −122 | −179 | 5.47×10¹⁴ |
| 600 | 10¹⁸ | −0.273 | −358 | +390 | −272 | −152 | −208 | 5.59×10¹⁴ |
| 600 | 3×10¹⁸ | −0.262 | −379 | +355 | −315 | −225 | −274 | 6.14×10¹⁴ |
| 600 | 10¹⁹ | −0.228 | −379 | +133 | −353 | −330 | −358 | 9.66×10¹⁴ |
| 600 | 3×10¹⁹ | −0.176 | −314 | −308 | −304 | −313 | −330 | 2.34×10¹⁵ |
| 600 | 10²⁰ | −0.112 | −209 | −422 | −202 | −218 | −234 | 7.16×10¹⁵ |
| 600 | 3×10²⁰ | −0.045 | −99 | −374 | −93 | −113 | −133 | 1.78×10¹⁶ |
| 600 | 10²¹ | +0.082 | +108 | −316 | +82 | −19 | −56 | 2.24×10¹⁶ |
| 900 | 10¹⁷ | −0.281 | −227 | +128 | −164 | −101 | −150 | 2.44×10¹⁵ |
| 900 | 3×10¹⁷ | −0.280 | −227 | +127 | −165 | −102 | −151 | 2.44×10¹⁵ |
| 900 | 10¹⁸ | −0.279 | −228 | +124 | −167 | −105 | −154 | 2.45×10¹⁵ |
| 900 | 3×10¹⁸ | −0.277 | −230 | +116 | −172 | −113 | −162 | 2.48×10¹⁵ |
| 900 | 10¹⁹ | −0.267 | −238 | +84 | −187 | −139 | −186 | 2.58×10¹⁵ |
| 900 | 3×10¹⁹ | −0.240 | −243 | −28 | −212 | −192 | −232 | 3.05×10¹⁵ |
| 900 | 10²⁰ | −0.172 | −201 | −306 | −194 | −218 | −245 | 5.72×10¹⁵ |
| 900 | 3×10²⁰ | −0.078 | −105 | −369 | −107 | −152 | −177 | 1.36×10¹⁶ |
| 900 | 10²¹ | +0.087 | +54 | −235 | +14 | −104 | −120 | 2.92×10¹⁶ |

With four different tenths of the k-points left out of the fit, the mean S at 300 K and 10¹⁹ electrons per cm³ is −413.5, −413.5, −413.5 and −413.6.

### Limits

The error bar on a Seebeck coefficient from the bands alone is its largest change when a tenth of the k-points is left out of the fit. That covers the sampling alone, and not the functional or the model. The calculation of S36's vibrations gave no static permittivity, so its carriers' coupling to them isn't given. No Hubbard term is added. The moments were started parallel, which needn't be the lowest order, with a net 8 μB. The cell ended with 6.0 μB, so some have changed size or turned. That state is kept at every temperature. That parts the two spins' edges by 636 meV for holes and 261 meV for electrons. Once heat disorders the moments both spins would count alike, which can double a band's effective density of states and add up to (k/e) ln 2 to the size of its Seebeck coefficient. Any open shell's filling is the one in which the run settled, and wasn't compared with others. No power factor is given. Moments that heat has disordered would scatter the carriers and change their bands, which this calculation leaves out. The holes are so heavy that they may hop, and the Seebeck coefficient of a band then doesn't apply. The electrons are so heavy that they may hop, and the Seebeck coefficient of a band then doesn't apply. The bands are taken as rigid, and as they are at 0 K. Whether the crystal can be doped so far, or survives these temperatures, isn't decided here.
